# The search for the structures of Yb8Sm4Eu15 (part 1 of 6)

Yb8Sm4Eu15 is treated as an alloy, with no charges. A search relaxed 39269 starts, in cells of up to 54 atoms, and found 5059 distinct states, numbered from the lowest. These energies come from a learned interatomic potential, not from DFT, and are for static structures at zero pressure. They are in meV per atom above the lowest state. A structure is given by its space group, its conventional cell in Å and degrees, and one atom of each site, with its Wyckoff position and fractional coordinates. Wave vectors and meshes refer to the primitive cell that was calculated, which isn't always the one printed. An atom's neighbours are those within 1.2 times the distance of its nearest, with each distance scaled by the two atoms' covalent radii, and any within the sum of those radii.

## The course of the search

Of the states, 956 lie within 5 meV/atom of the lowest, 2376 within 10, 4917 within 25, 4974 within 50 and 5002 within 100. After the first search, 3 more lineages each began from starts of their own, and then all were merged. Before the merger the first search ended at +0.2 meV/atom, and the others at +6.6, +9.0 and +3.4. No start reached the lowest state directly: it came from changing or reordering another, so a lower state may well exist. Within 50 meV/atom of it, starts reached 4931 states, 3831 of them only once and 419 twice. By the Chao1 estimate about 17468 more in that range were missed.

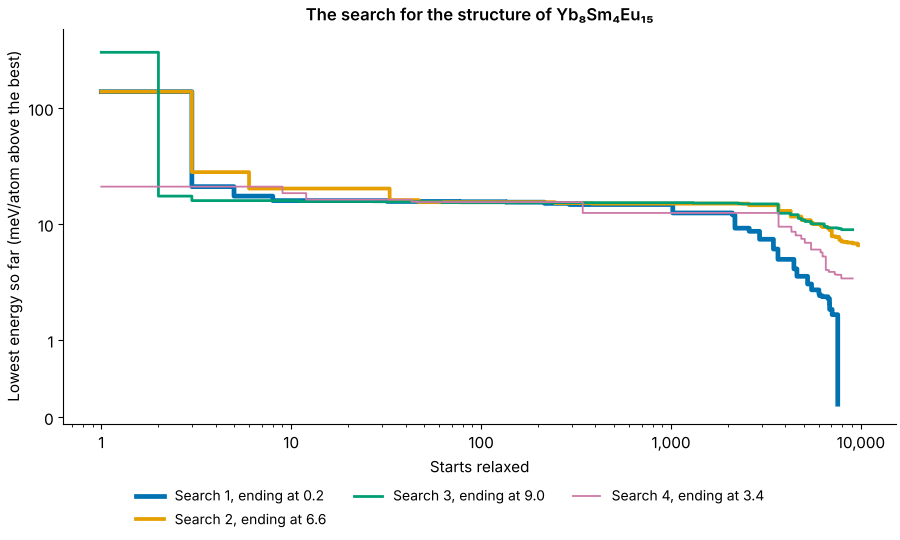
The lowest energy against the number of starts in 4 independent searches, which ended at 0.2, 6.6, 9.0 and 3.4 meV/atom above the lowest state. The first search's last step came from reordering its atoms. They were then merged, and 3,960 more starts, not shown, found nothing lower. The energy axis is linear up to 1 meV/atom and logarithmic above.

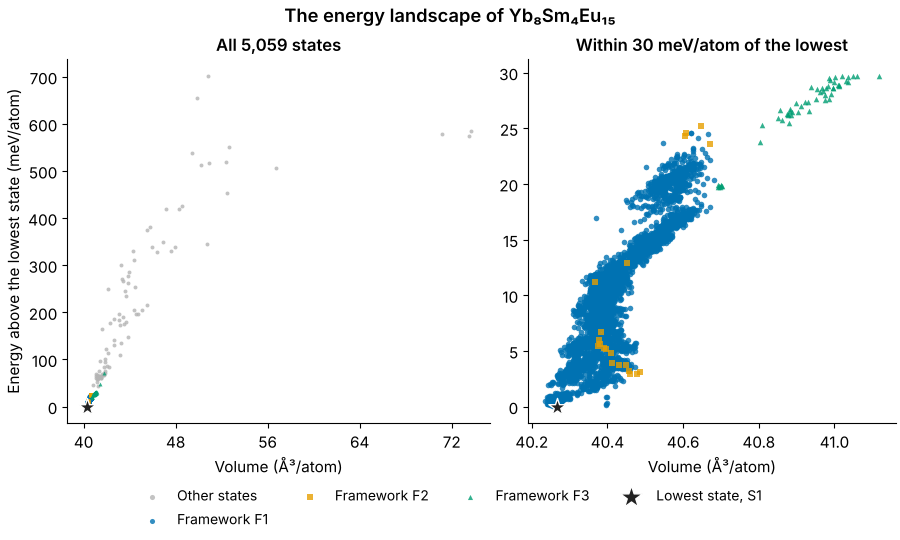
The energy and volume of the 5,059 states that the search relaxed fully, of which 4,964 lie within 30 meV/atom of the lowest. The lowest, S1, has space group Cm and 40.27 Å³/atom. Only the lower starts were followed to the end, so high states are under-counted. A framework's colour marks any state that loosely matches its geometry, in a cell of any size.

## The low-lying structures

S1, with 54 atoms in the cell that was calculated:
Cm; a 169.311, b 3.853, c 6.668, α 90.0, β 90.8, γ 90.0
Yb 2a 0.314 0.500 0.867
Yb 2a 0.417 0.000 0.404
Yb 2a 0.295 0.500 0.529
Yb 2a 0.049 0.500 0.113
Yb 2a 0.331 0.000 0.040
Yb 2a 0.087 0.000 0.627
Yb 2a 0.313 0.000 0.368
Yb 2a 0.012 0.000 0.600
Yb 2a 0.239 0.000 0.343
Yb 2a 0.436 0.500 0.574
Yb 2a 0.332 0.500 0.540
Yb 2a 0.125 0.500 0.472
Yb 2a 0.163 0.000 0.317
Yb 2a 0.201 0.500 0.830
Yb 2a 0.474 0.000 0.088
Yb 2a 0.277 0.500 0.855
Sm 2a 0.366 0.500 0.552
Sm 2a 0.399 0.500 0.562
Sm 2a 0.383 0.000 0.392
Sm 2a 0.349 0.000 0.380
Sm 2a 0.366 0.000 0.052
Sm 2a 0.399 0.000 0.065
Sm 2a 0.383 0.500 0.891
Sm 2a 0.349 0.500 0.880
Eu 2a 0.030 0.500 0.773
Eu 2a 0.201 0.000 0.331
Eu 2a 0.144 0.500 0.146
Eu 2a 0.474 0.500 0.588
Eu 2a 0.182 0.500 0.490
Eu 2a 0.455 0.000 0.416
Eu 2a 0.068 0.500 0.787
Eu 2a 0.106 0.000 0.301
Eu 2a 0.277 0.000 0.358
Eu 2a 0.220 0.500 0.502
Eu 2a 0.493 0.000 0.761
Eu 2a 0.258 0.000 0.016
Eu 2a 0.144 0.000 0.643
Eu 2a 0.087 0.500 0.128
Eu 2a 0.182 0.000 0.990
Eu 2a 0.012 0.500 0.101
Eu 2a 0.455 0.500 0.916
Eu 2a 0.239 0.500 0.844
Eu 2a 0.436 0.000 0.076
Eu 2a 0.295 0.000 0.027
Eu 2a 0.125 0.000 0.972
Eu 2a 0.106 0.500 0.798
Eu 2a 0.220 0.000 0.002
Eu 2a 0.163 0.500 0.817
Eu 2a 0.492 0.500 0.261
Eu 2a 0.258 0.500 0.516
Eu 2a 0.049 0.000 0.614
Eu 2a 0.031 0.000 0.273
Eu 2a 0.068 0.000 0.287
Eu 2a 0.417 0.500 0.903
Yb has 12 neighbours at 3.70–3.93 Å; Sm has 12 neighbours at 3.60–3.87 Å; Eu has 12 neighbours at 3.74–3.93 Å.
Volume 40.27 Å³/atom. Energy 0.0 meV/atom.

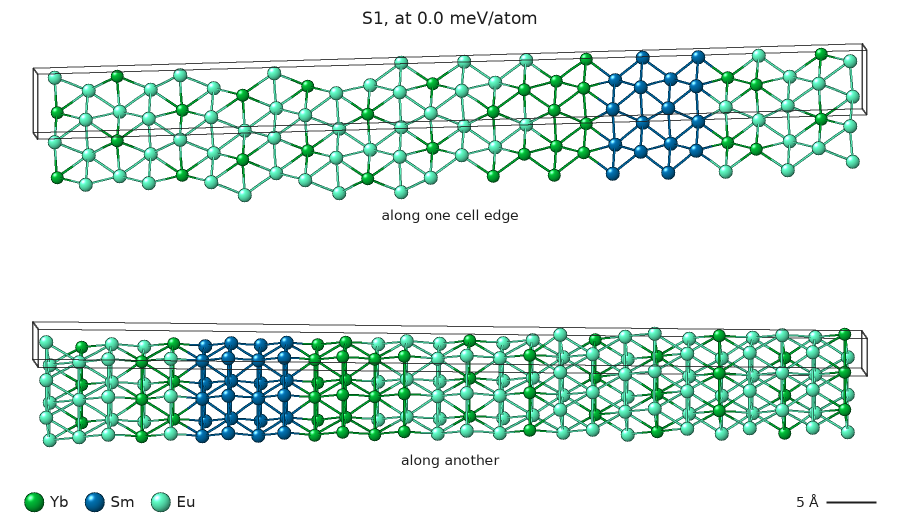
S1, at 0.0 meV/atom, seen along one cell edge (above) and along another (below), with its smallest cell outlined.

S2, with 54 atoms in the cell that was calculated:
Cm; a 169.322, b 3.852, c 6.668, α 90.0, β 90.8, γ 90.0
Yb 2a 0.083 0.500 0.596
Yb 2a 0.205 0.000 0.473
Yb 2a 0.451 0.000 0.885
Yb 2a 0.168 0.500 0.959
Yb 2a 0.413 0.500 0.373
Yb 2a 0.186 0.500 0.632
Yb 2a 0.489 0.500 0.399
Yb 2a 0.261 0.500 0.657
Yb 2a 0.064 0.000 0.424
Yb 2a 0.168 0.000 0.461
Yb 2a 0.375 0.000 0.527
Yb 2a 0.337 0.500 0.682
Yb 2a 0.083 0.000 0.098
Yb 2a 0.299 0.000 0.170
Yb 2a 0.027 0.500 0.911
Yb 2a 0.224 0.000 0.146
Sm 2a 0.134 0.000 0.448
Sm 2a 0.100 0.000 0.437
Sm 2a 0.117 0.500 0.609
Sm 2a 0.151 0.500 0.620
Sm 2a 0.134 0.500 0.949
Sm 2a 0.100 0.500 0.937
Sm 2a 0.117 0.000 0.109
Sm 2a 0.151 0.000 0.121
Eu 2a 0.470 0.000 0.226
Eu 2a 0.299 0.500 0.669
Eu 2a 0.356 0.000 0.853
Eu 2a 0.027 0.000 0.411
Eu 2a 0.318 0.000 0.510
Eu 2a 0.046 0.500 0.584
Eu 2a 0.432 0.000 0.212
Eu 2a 0.394 0.500 0.698
Eu 2a 0.224 0.500 0.643
Eu 2a 0.280 0.000 0.497
Eu 2a 0.007 0.500 0.238
Eu 2a 0.242 0.500 0.984
Eu 2a 0.356 0.500 0.356
Eu 2a 0.413 0.000 0.871
Eu 2a 0.186 0.000 0.133
Eu 2a 0.318 0.500 0.010
Eu 2a 0.489 0.000 0.898
Eu 2a 0.045 0.000 0.084
Eu 2a 0.261 0.000 0.156
Eu 2a 0.064 0.500 0.925
Eu 2a 0.205 0.500 0.973
Eu 2a 0.375 0.500 0.027
Eu 2a 0.394 0.000 0.201
Eu 2a 0.280 0.500 0.998
Eu 2a 0.337 0.000 0.182
Eu 2a 0.008 0.000 0.738
Eu 2a 0.243 0.000 0.485
Eu 2a 0.451 0.500 0.384
Eu 2a 0.470 0.500 0.726
Eu 2a 0.432 0.500 0.712
Yb has 12 neighbours at 3.70–3.92 Å; Sm has 12 neighbours at 3.61–3.85 Å; Eu has 12 neighbours at 3.80–3.92 Å.
Volume 40.27 Å³/atom. Energy 0.0 meV/atom.

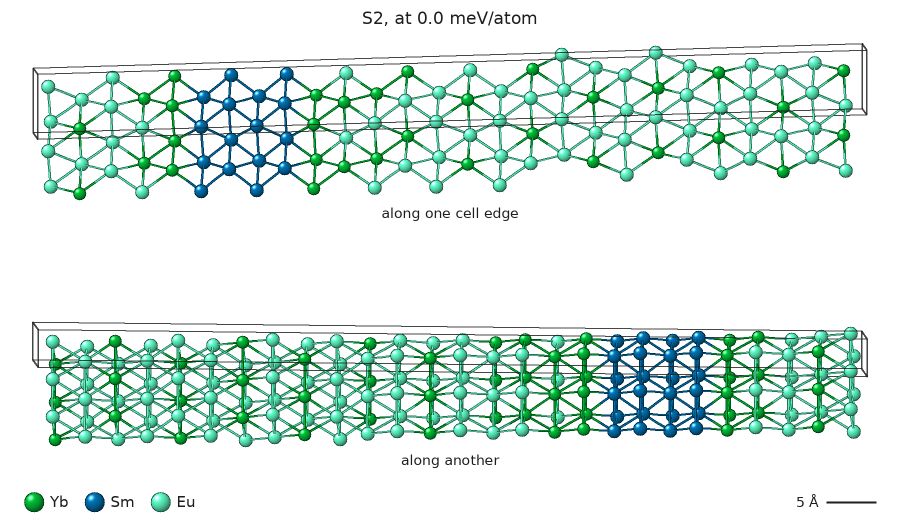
S2, at 0.0 meV/atom, seen along one cell edge (above) and along another (below), with its smallest cell outlined.

S3, with 54 atoms in the cell that was calculated:
Cm; a 169.299, b 3.853, c 6.667, α 90.0, β 90.8, γ 90.0
Yb 2a 0.393 0.500 0.698
Yb 2a 0.186 0.000 0.133
Yb 2a 0.082 0.500 0.596
Yb 2a 0.205 0.000 0.471
Yb 2a 0.450 0.000 0.886
Yb 2a 0.168 0.500 0.961
Yb 2a 0.412 0.500 0.373
Yb 2a 0.488 0.500 0.399
Yb 2a 0.261 0.500 0.657
Yb 2a 0.064 0.000 0.426
Yb 2a 0.168 0.000 0.459
Yb 2a 0.375 0.000 0.528
Yb 2a 0.337 0.500 0.682
Yb 2a 0.299 0.000 0.170
Yb 2a 0.026 0.500 0.912
Yb 2a 0.224 0.000 0.146
Sm 2a 0.134 0.000 0.448
Sm 2a 0.100 0.000 0.438
Sm 2a 0.117 0.500 0.609
Sm 2a 0.150 0.500 0.621
Sm 2a 0.134 0.500 0.948
Sm 2a 0.100 0.500 0.935
Sm 2a 0.117 0.000 0.109
Sm 2a 0.150 0.000 0.120
Eu 2a 0.469 0.000 0.226
Eu 2a 0.299 0.500 0.669
Eu 2a 0.356 0.000 0.853
Eu 2a 0.026 0.000 0.412
Eu 2a 0.318 0.000 0.510
Eu 2a 0.045 0.500 0.584
Eu 2a 0.431 0.000 0.212
Eu 2a 0.223 0.500 0.644
Eu 2a 0.280 0.000 0.497
Eu 2a 0.007 0.500 0.239
Eu 2a 0.242 0.500 0.985
Eu 2a 0.356 0.500 0.356
Eu 2a 0.412 0.000 0.870
Eu 2a 0.318 0.500 0.010
Eu 2a 0.488 0.000 0.898
Eu 2a 0.045 0.000 0.085
Eu 2a 0.261 0.000 0.156
Eu 2a 0.064 0.500 0.924
Eu 2a 0.205 0.500 0.975
Eu 2a 0.375 0.500 0.026
Eu 2a 0.394 0.000 0.202
Eu 2a 0.280 0.500 0.998
Eu 2a 0.337 0.000 0.183
Eu 2a 0.007 0.000 0.739
Eu 2a 0.243 0.000 0.485
Eu 2a 0.450 0.500 0.385
Eu 2a 0.469 0.500 0.726
Eu 2a 0.431 0.500 0.713
Eu 2a 0.186 0.500 0.631
Eu 2a 0.082 0.000 0.097
Yb has 12 neighbours at 3.70–3.93 Å; Sm has 12 neighbours at 3.60–3.87 Å; Eu has 12 neighbours at 3.74–3.93 Å.
Volume 40.26 Å³/atom. Energy +0.1 meV/atom.

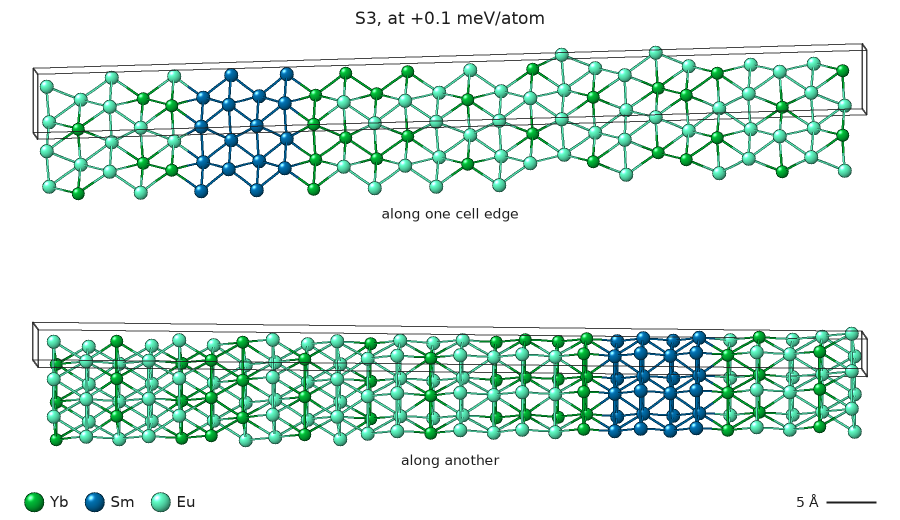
S3, at +0.1 meV/atom, seen along one cell edge (above) and along another (below), with its smallest cell outlined.

S4, with 54 atoms in the cell that was calculated:
Cm; a 169.306, b 3.852, c 6.667, α 90.0, β 90.8, γ 90.0
Yb 2a 0.203 0.000 0.472
Yb 2a 0.448 0.000 0.885
Yb 2a 0.166 0.500 0.958
Yb 2a 0.240 0.000 0.485
Yb 2a 0.410 0.500 0.372
Yb 2a 0.185 0.500 0.631
Yb 2a 0.486 0.500 0.398
Yb 2a 0.259 0.500 0.656
Yb 2a 0.062 0.000 0.423
Yb 2a 0.166 0.000 0.461
Yb 2a 0.373 0.000 0.527
Yb 2a 0.335 0.500 0.682
Yb 2a 0.081 0.000 0.097
Yb 2a 0.297 0.000 0.170
Yb 2a 0.024 0.500 0.911
Yb 2a 0.222 0.000 0.146
Sm 2a 0.132 0.000 0.448
Sm 2a 0.098 0.000 0.435
Sm 2a 0.115 0.500 0.609
Sm 2a 0.149 0.500 0.620
Sm 2a 0.132 0.500 0.948
Sm 2a 0.098 0.500 0.937
Sm 2a 0.115 0.000 0.108
Sm 2a 0.149 0.000 0.120
Eu 2a 0.467 0.000 0.225
Eu 2a 0.080 0.500 0.595
Eu 2a 0.297 0.500 0.669
Eu 2a 0.353 0.000 0.853
Eu 2a 0.024 0.000 0.411
Eu 2a 0.316 0.000 0.510
Eu 2a 0.043 0.500 0.584
Eu 2a 0.429 0.000 0.212
Eu 2a 0.391 0.500 0.698
Eu 2a 0.222 0.500 0.642
Eu 2a 0.278 0.000 0.497
Eu 2a 0.005 0.500 0.238
Eu 2a 0.240 0.500 0.984
Eu 2a 0.354 0.500 0.356
Eu 2a 0.410 0.000 0.871
Eu 2a 0.184 0.000 0.133
Eu 2a 0.316 0.500 0.010
Eu 2a 0.486 0.000 0.897
Eu 2a 0.043 0.000 0.083
Eu 2a 0.259 0.000 0.157
Eu 2a 0.062 0.500 0.925
Eu 2a 0.203 0.500 0.972
Eu 2a 0.373 0.500 0.027
Eu 2a 0.392 0.000 0.201
Eu 2a 0.278 0.500 0.997
Eu 2a 0.335 0.000 0.182
Eu 2a 0.005 0.000 0.739
Eu 2a 0.448 0.500 0.384
Eu 2a 0.467 0.500 0.725
Eu 2a 0.429 0.500 0.712
Yb has 12 neighbours at 3.70–3.93 Å; Sm has 12 neighbours at 3.60–3.86 Å; Eu has 12 neighbours at 3.76–3.93 Å.
Volume 40.26 Å³/atom. Energy +0.1 meV/atom.

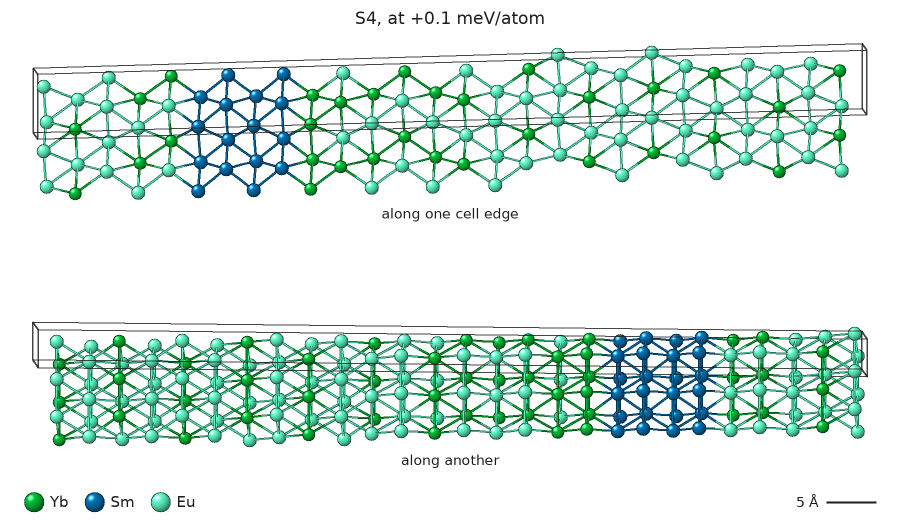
S4, at +0.1 meV/atom, seen along one cell edge (above) and along another (below), with its smallest cell outlined.

S5, with 54 atoms in the cell that was calculated:
Cm; a 169.306, b 3.852, c 6.667, α 90.0, β 90.8, γ 90.0
Yb 2a 0.081 0.500 0.596
Yb 2a 0.204 0.000 0.473
Yb 2a 0.449 0.000 0.885
Yb 2a 0.167 0.500 0.960
Yb 2a 0.241 0.000 0.486
Yb 2a 0.411 0.500 0.373
Yb 2a 0.186 0.500 0.633
Yb 2a 0.487 0.500 0.399
Yb 2a 0.260 0.500 0.657
Yb 2a 0.063 0.000 0.424
Yb 2a 0.373 0.000 0.528
Yb 2a 0.335 0.500 0.683
Yb 2a 0.081 0.000 0.099
Yb 2a 0.298 0.000 0.171
Yb 2a 0.025 0.500 0.911
Yb 2a 0.223 0.000 0.147
Sm 2a 0.132 0.000 0.448
Sm 2a 0.099 0.000 0.437
Sm 2a 0.115 0.500 0.609
Sm 2a 0.149 0.500 0.621
Sm 2a 0.132 0.500 0.949
Sm 2a 0.099 0.500 0.937
Sm 2a 0.115 0.000 0.109
Sm 2a 0.149 0.000 0.120
Eu 2a 0.468 0.000 0.226
Eu 2a 0.298 0.500 0.670
Eu 2a 0.354 0.000 0.854
Eu 2a 0.025 0.000 0.412
Eu 2a 0.317 0.000 0.511
Eu 2a 0.044 0.500 0.584
Eu 2a 0.430 0.000 0.213
Eu 2a 0.392 0.500 0.699
Eu 2a 0.223 0.500 0.643
Eu 2a 0.279 0.000 0.498
Eu 2a 0.006 0.500 0.239
Eu 2a 0.241 0.500 0.986
Eu 2a 0.355 0.500 0.357
Eu 2a 0.411 0.000 0.872
Eu 2a 0.185 0.000 0.132
Eu 2a 0.316 0.500 0.011
Eu 2a 0.487 0.000 0.898
Eu 2a 0.044 0.000 0.084
Eu 2a 0.260 0.000 0.158
Eu 2a 0.063 0.500 0.925
Eu 2a 0.204 0.500 0.974
Eu 2a 0.373 0.500 0.028
Eu 2a 0.392 0.000 0.201
Eu 2a 0.279 0.500 0.998
Eu 2a 0.336 0.000 0.183
Eu 2a 0.006 0.000 0.739
Eu 2a 0.449 0.500 0.384
Eu 2a 0.167 0.000 0.462
Eu 2a 0.468 0.500 0.726
Eu 2a 0.430 0.500 0.713
Yb has 12 neighbours at 3.70–3.93 Å; Sm has 12 neighbours at 3.60–3.86 Å; Eu has 12 neighbours at 3.76–3.93 Å.
Volume 40.26 Å³/atom. Energy +0.1 meV/atom.

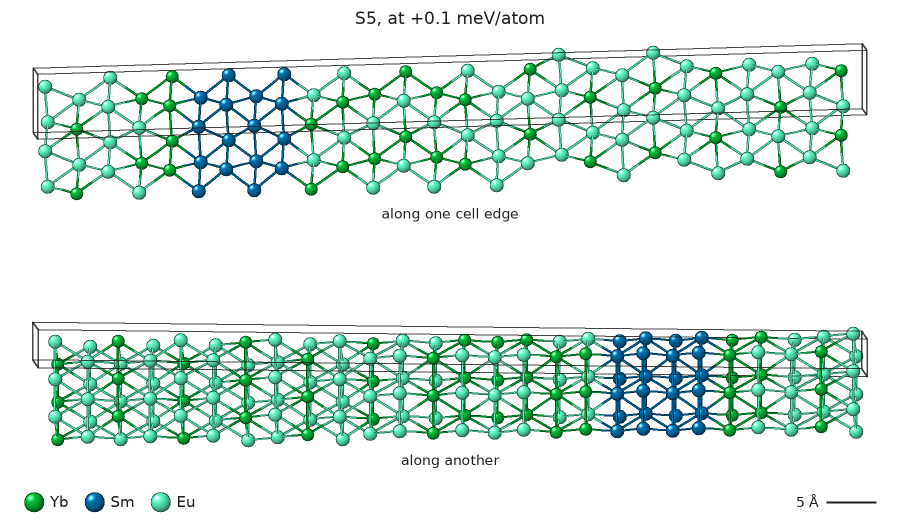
S5, at +0.1 meV/atom, seen along one cell edge (above) and along another (below), with its smallest cell outlined.

S6, with 54 atoms in the cell that was calculated:
P1; a 3.853, b 6.666, c 84.676, α 90.8, β 91.3, γ 90.0
Yb 0.582 0.596 0.160
Yb 0.666 0.960 0.331
Yb 0.239 0.486 0.482
Yb 0.909 0.373 0.822
Yb 0.685 0.634 0.369
Yb 0.986 0.398 0.972
Yb 0.757 0.658 0.519
Yb 0.064 0.424 0.124
Yb 0.370 0.527 0.746
Yb 0.832 0.682 0.670
Yb 0.966 0.723 0.935
Yb 0.082 0.098 0.160
Yb 0.294 0.170 0.595
Yb 0.525 0.911 0.048
Yb 0.928 0.711 0.859
Yb 0.222 0.146 0.444
Sm 0.133 0.449 0.262
Sm 0.100 0.438 0.195
Sm 0.616 0.610 0.229
Sm 0.649 0.622 0.296
Sm 0.632 0.949 0.262
Sm 0.599 0.937 0.195
Sm 0.116 0.109 0.229
Sm 0.149 0.120 0.296
Eu 0.466 0.225 0.935
Eu 0.794 0.669 0.595
Eu 0.351 0.853 0.708
Eu 0.025 0.411 0.048
Eu 0.313 0.510 0.633
Eu 0.545 0.583 0.086
Eu 0.428 0.212 0.859
Eu 0.203 0.473 0.406
Eu 0.890 0.698 0.784
Eu 0.722 0.644 0.445
Eu 0.275 0.498 0.557
Eu 0.506 0.238 0.010
Eu 0.739 0.986 0.482
Eu 0.851 0.356 0.709
Eu 0.409 0.870 0.822
Eu 0.185 0.131 0.369
Eu 0.447 0.883 0.897
Eu 0.813 0.010 0.632
Eu 0.485 0.895 0.972
Eu 0.044 0.083 0.086
Eu 0.257 0.158 0.519
Eu 0.563 0.925 0.124
Eu 0.703 0.973 0.407
Eu 0.870 0.027 0.746
Eu 0.390 0.200 0.784
Eu 0.775 0.998 0.557
Eu 0.332 0.182 0.670
Eu 0.005 0.738 0.010
Eu 0.946 0.385 0.897
Eu 0.167 0.462 0.332
Yb has 12 neighbours at 3.70–3.93 Å; Sm has 12 neighbours at 3.60–3.86 Å; Eu has 12 neighbours at 3.76–3.93 Å.
Volume 40.26 Å³/atom. Energy +0.2 meV/atom.

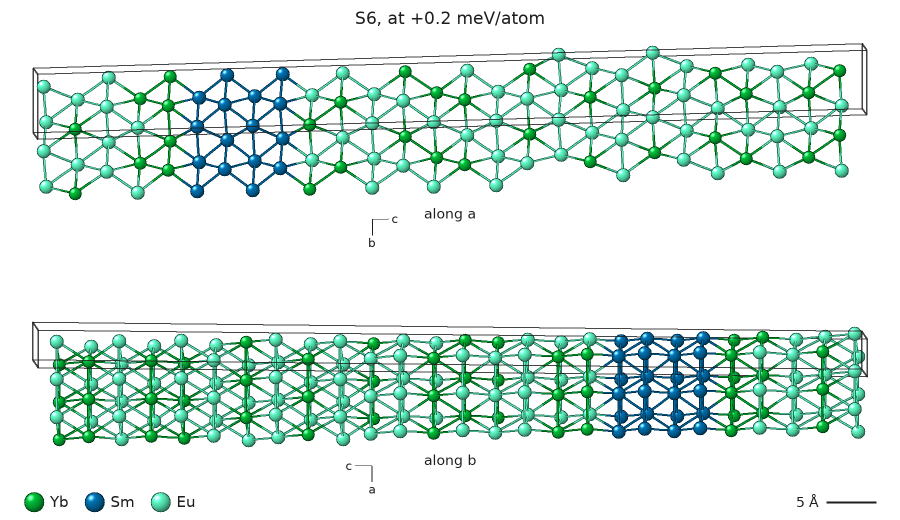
S6, at +0.2 meV/atom, seen along a (above) and along b (below), with its conventional cell outlined.

S7, with 54 atoms in the cell that was calculated:
P1; a 3.853, b 6.664, c 84.670, α 90.8, β 91.3, γ 90.0
Yb 0.667 0.963 0.332
Yb 0.236 0.485 0.482
Yb 0.908 0.372 0.822
Yb 0.683 0.636 0.369
Yb 0.948 0.383 0.897
Yb 0.983 0.393 0.971
Yb 0.754 0.656 0.519
Yb 0.061 0.421 0.122
Yb 0.368 0.526 0.746
Yb 0.831 0.683 0.671
Yb 0.965 0.720 0.934
Yb 0.081 0.097 0.160
Yb 0.293 0.170 0.595
Yb 0.520 0.905 0.047
Yb 0.928 0.709 0.859
Yb 0.218 0.147 0.445
Sm 0.133 0.451 0.263
Sm 0.099 0.437 0.195
Sm 0.616 0.611 0.229
Sm 0.650 0.624 0.296
Sm 0.633 0.952 0.263
Sm 0.599 0.939 0.195
Sm 0.116 0.110 0.229
Sm 0.150 0.123 0.296
Eu 0.465 0.223 0.934
Eu 0.581 0.595 0.160
Eu 0.793 0.669 0.595
Eu 0.349 0.853 0.708
Eu 0.020 0.405 0.047
Eu 0.312 0.510 0.633
Eu 0.539 0.579 0.085
Eu 0.428 0.212 0.859
Eu 0.201 0.475 0.407
Eu 0.888 0.697 0.784
Eu 0.719 0.644 0.445
Eu 0.273 0.498 0.557
Eu 0.501 0.233 0.009
Eu 0.736 0.985 0.482
Eu 0.849 0.356 0.709
Eu 0.408 0.870 0.822
Eu 0.183 0.133 0.369
Eu 0.448 0.880 0.897
Eu 0.812 0.010 0.633
Eu 0.482 0.891 0.971
Eu 0.039 0.079 0.084
Eu 0.254 0.157 0.519
Eu 0.561 0.924 0.123
Eu 0.701 0.975 0.407
Eu 0.868 0.026 0.746
Eu 0.388 0.199 0.785
Eu 0.773 0.998 0.557
Eu 0.331 0.183 0.671
Eu 0.001 0.733 0.009
Eu 0.167 0.465 0.332
Yb has 12 neighbours at 3.72–3.93 Å; Sm has 12 neighbours at 3.60–3.86 Å; Eu has 12 neighbours at 3.76–3.93 Å.
Volume 40.25 Å³/atom. Energy +0.2 meV/atom.

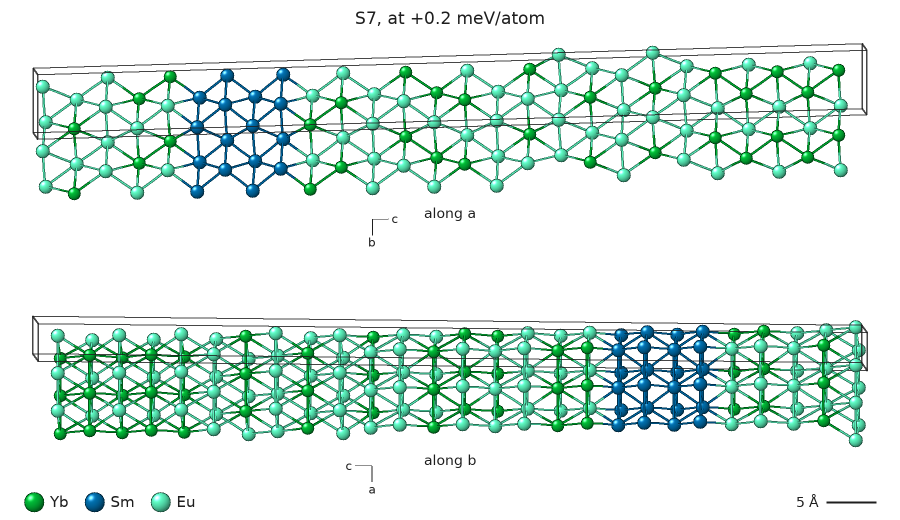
S7, at +0.2 meV/atom, seen along a (above) and along b (below), with its conventional cell outlined.

S8, with 54 atoms in the cell that was calculated:
Cm; a 169.295, b 3.853, c 6.665, α 90.0, β 90.8, γ 90.0
Yb 2a 0.759 0.000 0.516
Yb 2a 0.589 0.500 0.627
Yb 2a 0.815 0.500 0.370
Yb 2a 0.552 0.500 0.614
Yb 2a 0.514 0.500 0.601
Yb 2a 0.740 0.500 0.344
Yb 2a 0.939 0.000 0.577
Yb 2a 0.834 0.000 0.540
Yb 2a 0.627 0.000 0.472
Yb 2a 0.665 0.500 0.318
Yb 2a 0.533 0.500 0.275
Yb 2a 0.920 0.000 0.903
Yb 2a 0.702 0.000 0.831
Yb 2a 0.977 0.500 0.088
Yb 2a 0.570 0.500 0.289
Yb 2a 0.778 0.000 0.855
Sm 2a 0.869 0.000 0.552
Sm 2a 0.902 0.000 0.565
Sm 2a 0.885 0.500 0.391
Sm 2a 0.852 0.500 0.382
Sm 2a 0.869 0.500 0.052
Sm 2a 0.902 0.500 0.063
Sm 2a 0.885 0.000 0.892
Sm 2a 0.852 0.000 0.879
Eu 2a 0.533 0.000 0.772
Eu 2a 0.920 0.500 0.405
Eu 2a 0.702 0.500 0.332
Eu 2a 0.646 0.000 0.146
Eu 2a 0.977 0.000 0.588
Eu 2a 0.683 0.000 0.490
Eu 2a 0.958 0.500 0.416
Eu 2a 0.570 0.000 0.786
Eu 2a 0.797 0.000 0.528
Eu 2a 0.608 0.500 0.301
Eu 2a 0.778 0.500 0.358
Eu 2a 0.722 0.000 0.503
Eu 2a 0.996 0.500 0.761
Eu 2a 0.759 0.500 0.015
Eu 2a 0.646 0.500 0.644
Eu 2a 0.589 0.000 0.129
Eu 2a 0.815 0.000 0.868
Eu 2a 0.552 0.000 0.116
Eu 2a 0.684 0.500 0.990
Eu 2a 0.514 0.000 0.103
Eu 2a 0.958 0.000 0.916
Eu 2a 0.740 0.000 0.844
Eu 2a 0.939 0.500 0.074
Eu 2a 0.796 0.500 0.028
Eu 2a 0.834 0.500 0.041
Eu 2a 0.627 0.500 0.972
Eu 2a 0.608 0.000 0.799
Eu 2a 0.721 0.500 0.003
Eu 2a 0.665 0.000 0.818
Eu 2a 0.995 0.000 0.261
Yb has 12 neighbours at 3.73–3.93 Å; Sm has 12 neighbours at 3.60–3.87 Å; Eu has 12 neighbours at 3.74–3.93 Å.
Volume 40.25 Å³/atom. Energy +0.2 meV/atom.

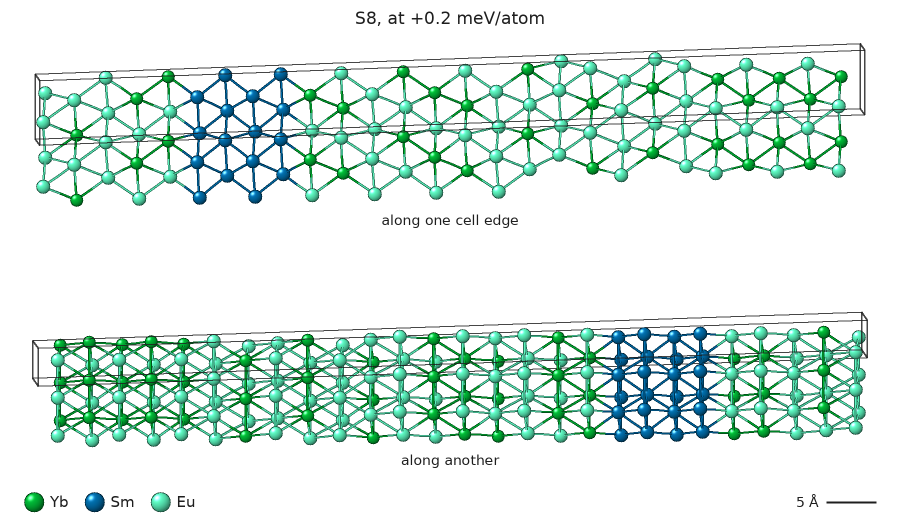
S8, at +0.2 meV/atom, seen along one cell edge (above) and along another (below), with its smallest cell outlined.

S9, with 54 atoms in the cell that was calculated:
P1; a 3.859, b 7.720, c 73.265, α 91.5, β 91.5, γ 90.0
Yb 0.724 0.895 0.516
Yb 0.167 0.121 0.403
Yb 0.206 0.639 0.480
Yb 0.875 0.472 0.823
Yb 0.649 0.360 0.366
Yb 0.913 0.488 0.898
Yb 0.951 0.509 0.973
Yb 0.724 0.401 0.516
Yb 0.130 0.598 0.329
Yb 0.836 0.455 0.746
Yb 0.798 0.436 0.669
Yb 0.432 0.256 0.935
Yb 0.549 0.809 0.166
Yb 0.761 0.917 0.592
Yb 0.990 0.030 0.049
Yb 0.394 0.237 0.860
Sm 0.098 0.583 0.263
Sm 0.067 0.572 0.201
Sm 0.582 0.324 0.232
Sm 0.613 0.347 0.294
Sm 0.098 0.084 0.263
Sm 0.066 0.064 0.201
Sm 0.582 0.828 0.232
Sm 0.613 0.837 0.295
Eu 0.432 0.747 0.935
Eu 0.549 0.310 0.166
Eu 0.761 0.416 0.592
Eu 0.316 0.199 0.708
Eu 0.990 0.530 0.050
Eu 0.279 0.676 0.630
Eu 0.509 0.288 0.088
Eu 0.394 0.729 0.861
Eu 0.167 0.617 0.403
Eu 0.354 0.217 0.785
Eu 0.687 0.379 0.442
Eu 0.243 0.659 0.554
Eu 0.470 0.771 0.011
Eu 0.206 0.139 0.480
Eu 0.316 0.692 0.708
Eu 0.875 0.975 0.823
Eu 0.649 0.860 0.366
Eu 0.913 0.997 0.898
Eu 0.279 0.176 0.630
Eu 0.951 0.013 0.972
Eu 0.509 0.791 0.088
Eu 0.029 0.048 0.128
Eu 0.130 0.103 0.329
Eu 0.835 0.954 0.746
Eu 0.356 0.711 0.785
Eu 0.243 0.155 0.553
Eu 0.798 0.936 0.669
Eu 0.470 0.270 0.011
Eu 0.029 0.551 0.128
Eu 0.687 0.879 0.442
Yb has 12 neighbours at 3.71–3.93 Å; Sm has 12 neighbours at 3.54–3.94 Å; Eu has 12 neighbours at 3.73–3.98 Å.
Volume 40.40 Å³/atom. Energy +0.2 meV/atom.

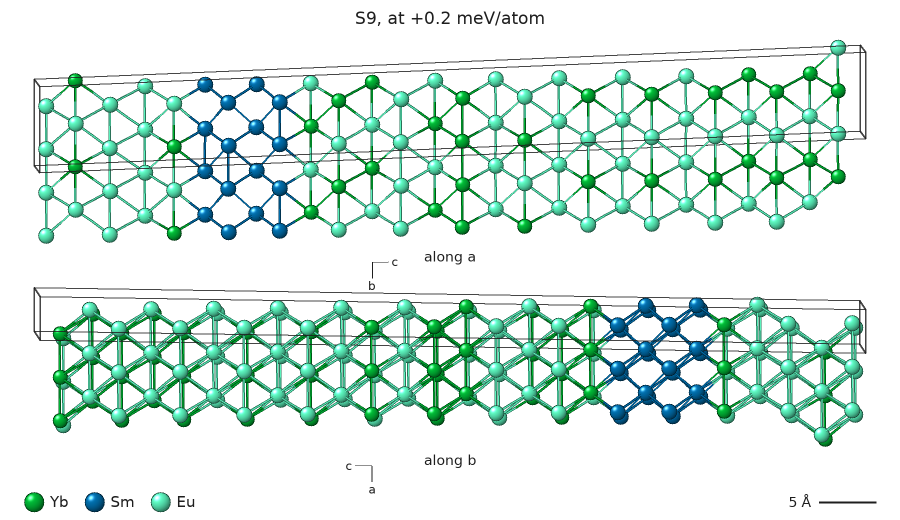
S9, at +0.2 meV/atom, seen along a (above) and along b (below), with its conventional cell outlined.

S10, with 54 atoms in the cell that was calculated:
P1; a 3.853, b 6.666, c 84.685, α 89.2, β 88.7, γ 90.0
Yb 0.420 0.401 0.160
Yb 0.437 0.074 0.124
Yb 0.334 0.040 0.331
Yb 0.092 0.626 0.822
Yb 0.315 0.366 0.368
Yb 0.016 0.599 0.973
Yb 0.241 0.343 0.520
Yb 0.938 0.574 0.124
Yb 0.631 0.473 0.747
Yb 0.169 0.318 0.671
Yb 0.034 0.274 0.935
Yb 0.919 0.901 0.160
Yb 0.705 0.829 0.595
Yb 0.476 0.087 0.049
Yb 0.073 0.287 0.860
Yb 0.779 0.856 0.444
Sm 0.868 0.551 0.262
Sm 0.901 0.562 0.195
Sm 0.384 0.390 0.228
Sm 0.352 0.378 0.295
Sm 0.367 0.051 0.262
Sm 0.401 0.062 0.195
Sm 0.884 0.891 0.228
Sm 0.851 0.880 0.296
Eu 0.534 0.772 0.936
Eu 0.206 0.330 0.595
Eu 0.651 0.146 0.708
Eu 0.976 0.587 0.049
Eu 0.688 0.489 0.633
Eu 0.457 0.414 0.086
Eu 0.573 0.785 0.860
Eu 0.798 0.528 0.406
Eu 0.112 0.301 0.784
Eu 0.279 0.357 0.444
Eu 0.724 0.502 0.557
Eu 0.495 0.759 0.010
Eu 0.261 0.016 0.482
Eu 0.151 0.643 0.709
Eu 0.592 0.129 0.822
Eu 0.815 0.869 0.368
Eu 0.554 0.114 0.898
Eu 0.188 0.989 0.633
Eu 0.516 0.102 0.973
Eu 0.956 0.915 0.086
Eu 0.742 0.844 0.520
Eu 0.297 0.028 0.406
Eu 0.131 0.972 0.747
Eu 0.612 0.798 0.785
Eu 0.223 0.002 0.558
Eu 0.670 0.817 0.671
Eu 0.996 0.259 0.011
Eu 0.760 0.516 0.482
Eu 0.054 0.612 0.898
Eu 0.834 0.538 0.331
Yb has 12 neighbours at 3.70–3.92 Å; Sm has 12 neighbours at 3.60–3.86 Å; Eu has 12 neighbours at 3.76–3.93 Å.
Volume 40.27 Å³/atom. Energy +0.2 meV/atom.

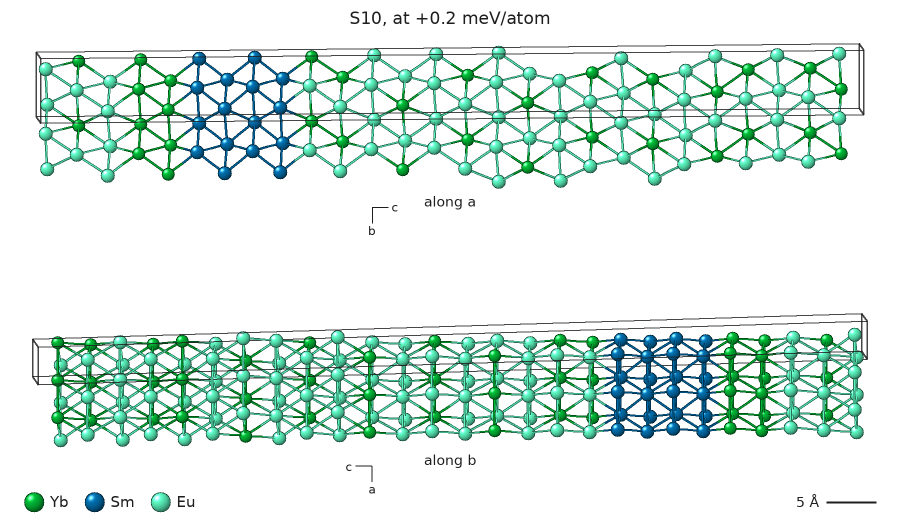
S10, at +0.2 meV/atom, seen along a (above) and along b (below), with its conventional cell outlined.

S11, with 54 atoms in the cell that was calculated:
P1; a 3.852, b 6.666, c 84.662, α 90.8, β 91.3, γ 90.0
Yb 0.425 0.403 0.840
Yb 0.549 0.116 0.103
Yb 0.338 0.040 0.668
Yb 0.761 0.513 0.518
Yb 0.086 0.628 0.178
Yb 0.318 0.365 0.631
Yb 0.013 0.601 0.028
Yb 0.242 0.342 0.481
Yb 0.943 0.574 0.877
Yb 0.625 0.474 0.253
Yb 0.165 0.318 0.329
Yb 0.031 0.275 0.066
Yb 0.704 0.830 0.405
Yb 0.478 0.088 0.953
Yb 0.067 0.288 0.140
Yb 0.780 0.852 0.555
Sm 0.874 0.551 0.737
Sm 0.908 0.561 0.804
Sm 0.391 0.390 0.771
Sm 0.356 0.378 0.704
Sm 0.374 0.050 0.737
Sm 0.407 0.064 0.804
Sm 0.891 0.890 0.771
Sm 0.856 0.880 0.703
Eu 0.530 0.775 0.066
Eu 0.203 0.331 0.405
Eu 0.645 0.148 0.292
Eu 0.978 0.588 0.953
Eu 0.684 0.490 0.367
Eu 0.460 0.415 0.915
Eu 0.568 0.788 0.141
Eu 0.800 0.526 0.593
Eu 0.106 0.303 0.216
Eu 0.280 0.355 0.555
Eu 0.723 0.502 0.443
Eu 0.496 0.761 0.991
Eu 0.261 0.013 0.518
Eu 0.145 0.645 0.291
Eu 0.586 0.130 0.177
Eu 0.818 0.868 0.631
Eu 0.185 0.990 0.367
Eu 0.513 0.104 0.029
Eu 0.960 0.915 0.915
Eu 0.741 0.842 0.481
Eu 0.443 0.075 0.877
Eu 0.300 0.025 0.593
Eu 0.125 0.974 0.253
Eu 0.606 0.800 0.215
Eu 0.222 0.002 0.443
Eu 0.665 0.818 0.329
Eu 0.996 0.261 0.990
Eu 0.049 0.614 0.103
Eu 0.838 0.537 0.668
Eu 0.925 0.902 0.840
Yb has 12 neighbours at 3.72–3.93 Å; Sm has 12 neighbours at 3.60–3.87 Å; Eu has 12 neighbours at 3.74–3.93 Å.
Volume 40.24 Å³/atom. Energy +0.2 meV/atom.

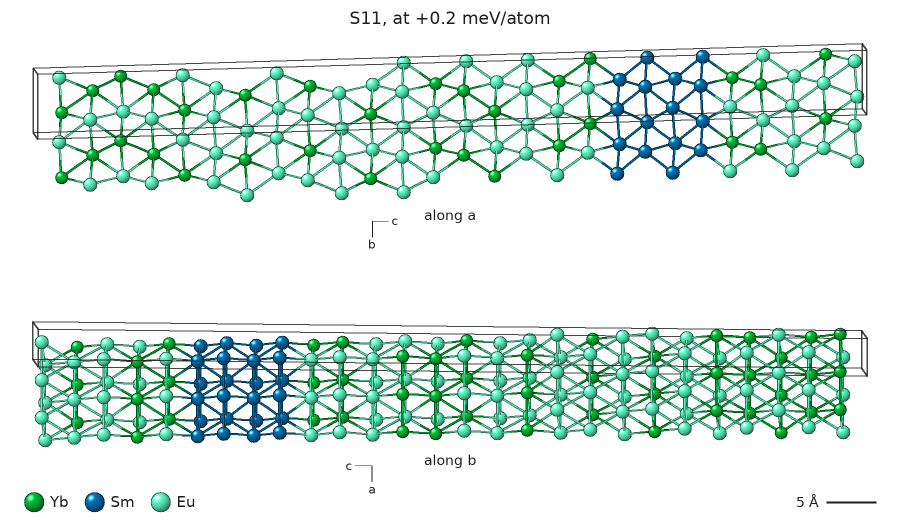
S11, at +0.2 meV/atom, seen along a (above) and along b (below), with its conventional cell outlined.

S12, with 54 atoms in the cell that was calculated:
P1; a 3.853, b 6.665, c 84.670, α 89.2, β 88.7, γ 90.0
Yb 0.786 0.678 0.432
Yb 0.944 0.066 0.110
Yb 0.615 0.953 0.770
Yb 0.886 0.712 0.224
Yb 0.652 0.967 0.696
Yb 0.188 0.481 0.620
Yb 0.464 0.237 0.073
Yb 0.369 0.541 0.261
Yb 0.079 0.108 0.846
Yb 0.542 0.263 0.922
Yb 0.286 0.176 0.432
Yb 0.004 0.751 0.997
Yb 0.729 0.994 0.544
Yb 0.634 0.292 0.733
Yb 0.768 0.005 0.469
Yb 0.906 0.053 0.186
Sm 0.336 0.528 0.330
Sm 0.304 0.516 0.397
Sm 0.820 0.688 0.364
Sm 0.852 0.699 0.296
Sm 0.836 0.028 0.330
Sm 0.804 0.017 0.397
Sm 0.320 0.189 0.364
Sm 0.352 0.202 0.296
Eu 0.670 0.308 0.658
Eu 0.503 0.250 0.997
Eu 0.061 0.434 0.884
Eu 0.229 0.493 0.545
Eu 0.023 0.091 0.959
Eu 0.748 0.666 0.507
Eu 0.134 0.795 0.733
Eu 0.268 0.505 0.469
Eu 0.406 0.555 0.186
Eu 0.596 0.279 0.808
Eu 0.424 0.224 0.148
Eu 0.985 0.079 0.036
Eu 0.709 0.322 0.583
Eu 0.444 0.564 0.111
Eu 0.561 0.937 0.883
Eu 0.115 0.451 0.770
Eu 0.386 0.212 0.223
Eu 0.151 0.465 0.696
Eu 0.523 0.591 0.960
Eu 0.688 0.980 0.620
Eu 0.248 0.163 0.507
Eu 0.964 0.738 0.073
Eu 0.869 0.040 0.261
Eu 0.579 0.608 0.846
Eu 0.096 0.781 0.808
Eu 0.925 0.727 0.148
Eu 0.485 0.579 0.035
Eu 0.042 0.764 0.922
Eu 0.209 0.822 0.582
Eu 0.169 0.808 0.658
Yb has 12 neighbours at 3.70–3.94 Å; Sm has 12 neighbours at 3.60–3.87 Å; Eu has 12 neighbours at 3.74–3.94 Å.
Volume 40.25 Å³/atom. Energy +0.2 meV/atom.

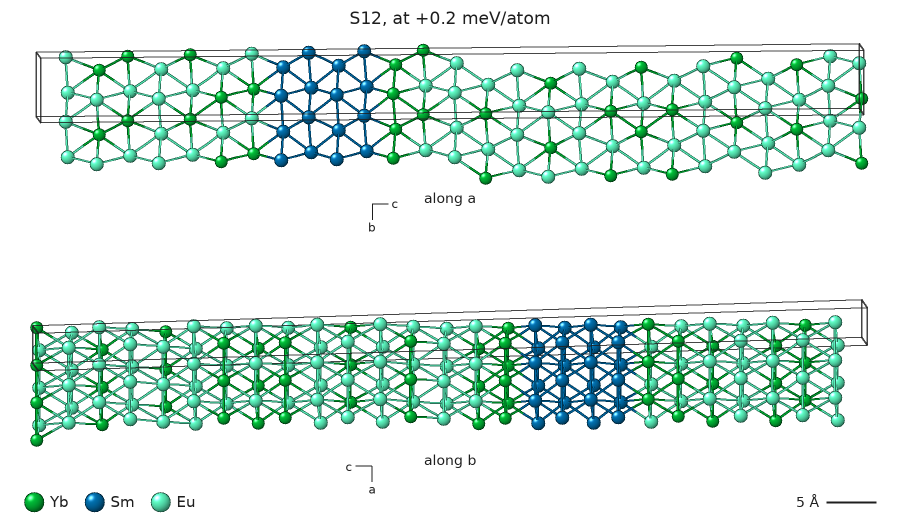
S12, at +0.2 meV/atom, seen along a (above) and along b (below), with its conventional cell outlined.

S13, with 54 atoms in the cell that was calculated:
Cm; a 169.285, b 3.852, c 6.666, α 90.0, β 90.8, γ 90.0
Yb 2a 0.055 0.500 0.515
Yb 2a 0.385 0.500 0.626
Yb 2a 0.112 0.000 0.370
Yb 2a 0.348 0.500 0.613
Yb 2a 0.310 0.500 0.600
Yb 2a 0.036 0.000 0.344
Yb 2a 0.130 0.500 0.540
Yb 2a 0.423 0.000 0.472
Yb 2a 0.461 0.500 0.318
Yb 2a 0.329 0.500 0.275
Yb 2a 0.216 0.500 0.904
Yb 2a 0.499 0.000 0.830
Yb 2a 0.273 0.000 0.088
Yb 2a 0.366 0.500 0.288
Yb 2a 0.235 0.000 0.075
Yb 2a 0.093 0.000 0.030
Sm 2a 0.165 0.500 0.552
Sm 2a 0.198 0.500 0.565
Sm 2a 0.182 0.000 0.392
Sm 2a 0.148 0.000 0.382
Sm 2a 0.165 0.000 0.053
Sm 2a 0.198 0.000 0.062
Sm 2a 0.181 0.500 0.892
Sm 2a 0.148 0.500 0.879
Eu 2a 0.329 0.000 0.772
Eu 2a 0.216 0.000 0.403
Eu 2a 0.499 0.500 0.331
Eu 2a 0.442 0.000 0.146
Eu 2a 0.273 0.500 0.589
Eu 2a 0.479 0.000 0.490
Eu 2a 0.254 0.000 0.414
Eu 2a 0.366 0.000 0.785
Eu 2a 0.235 0.500 0.577
Eu 2a 0.093 0.500 0.527
Eu 2a 0.404 0.500 0.301
Eu 2a 0.074 0.000 0.357
Eu 2a 0.018 0.500 0.502
Eu 2a 0.292 0.000 0.761
Eu 2a 0.055 0.000 0.016
Eu 2a 0.442 0.500 0.644
Eu 2a 0.385 0.000 0.128
Eu 2a 0.111 0.500 0.870
Eu 2a 0.348 0.000 0.116
Eu 2a 0.480 0.500 0.990
Eu 2a 0.311 0.000 0.102
Eu 2a 0.254 0.500 0.917
Eu 2a 0.036 0.500 0.843
Eu 2a 0.130 0.000 0.041
Eu 2a 0.423 0.500 0.972
Eu 2a 0.404 0.000 0.799
Eu 2a 0.074 0.500 0.856
Eu 2a 0.017 0.000 0.003
Eu 2a 0.461 0.000 0.818
Eu 2a 0.291 0.500 0.261
Yb has 12 neighbours at 3.74–3.93 Å; Sm has 12 neighbours at 3.60–3.87 Å; Eu has 12 neighbours at 3.74–3.93 Å.
Volume 40.24 Å³/atom. Energy +0.2 meV/atom.

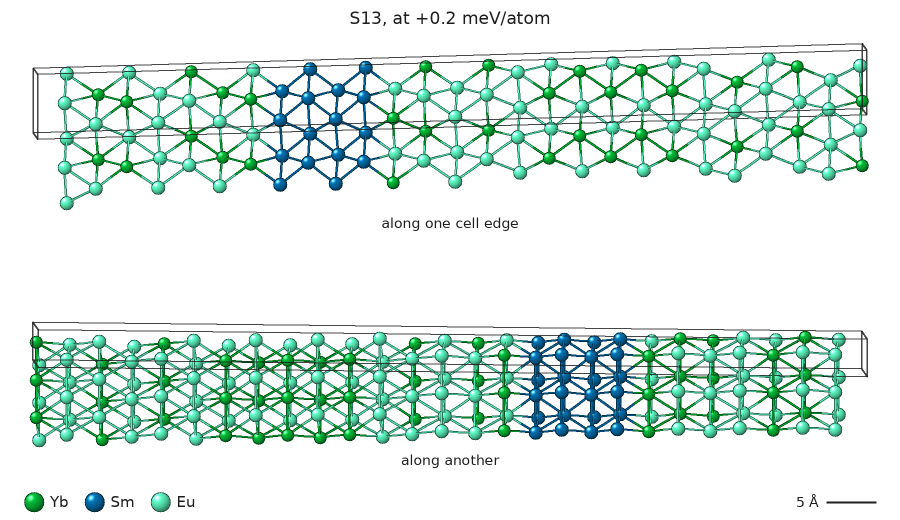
S13, at +0.2 meV/atom, seen along one cell edge (above) and along another (below), with its smallest cell outlined.

S14, with 54 atoms in the cell that was calculated:
P1; a 3.860, b 7.721, c 73.241, α 91.5, β 91.5, γ 90.0
Yb 0.571 0.783 0.216
Yb 0.205 0.106 0.484
Yb 0.763 0.879 0.597
Yb 0.724 0.362 0.520
Yb 0.052 0.530 0.179
Yb 0.282 0.640 0.634
Yb 0.014 0.511 0.102
Yb 0.976 0.492 0.027
Yb 0.205 0.600 0.483
Yb 0.800 0.402 0.670
Yb 0.090 0.549 0.253
Yb 0.129 0.566 0.331
Yb 0.495 0.745 0.064
Yb 0.381 0.191 0.834
Yb 0.167 0.084 0.408
Yb 0.939 0.970 0.950
Sm 0.833 0.417 0.737
Sm 0.864 0.428 0.799
Sm 0.348 0.676 0.768
Sm 0.317 0.653 0.705
Sm 0.833 0.916 0.736
Sm 0.864 0.936 0.799
Sm 0.348 0.172 0.767
Sm 0.317 0.164 0.705
Eu 0.495 0.254 0.064
Eu 0.381 0.690 0.834
Eu 0.167 0.585 0.408
Eu 0.610 0.803 0.292
Eu 0.938 0.470 0.950
Eu 0.648 0.325 0.369
Eu 0.419 0.712 0.911
Eu 0.533 0.271 0.140
Eu 0.763 0.383 0.596
Eu 0.244 0.622 0.558
Eu 0.686 0.342 0.446
Eu 0.458 0.230 0.989
Eu 0.724 0.862 0.520
Eu 0.610 0.310 0.292
Eu 0.053 0.026 0.179
Eu 0.282 0.140 0.634
Eu 0.014 0.007 0.102
Eu 0.648 0.825 0.369
Eu 0.977 0.988 0.027
Eu 0.420 0.208 0.912
Eu 0.900 0.952 0.872
Eu 0.800 0.898 0.671
Eu 0.091 0.044 0.253
Eu 0.572 0.292 0.216
Eu 0.686 0.846 0.446
Eu 0.129 0.066 0.330
Eu 0.457 0.730 0.989
Eu 0.900 0.448 0.872
Eu 0.533 0.765 0.140
Eu 0.244 0.121 0.558
Yb has 12 neighbours at 3.71–3.93 Å; Sm has 12 neighbours at 3.54–3.94 Å; Eu has 12 neighbours at 3.73–3.98 Å.
Volume 40.40 Å³/atom. Energy +0.2 meV/atom.

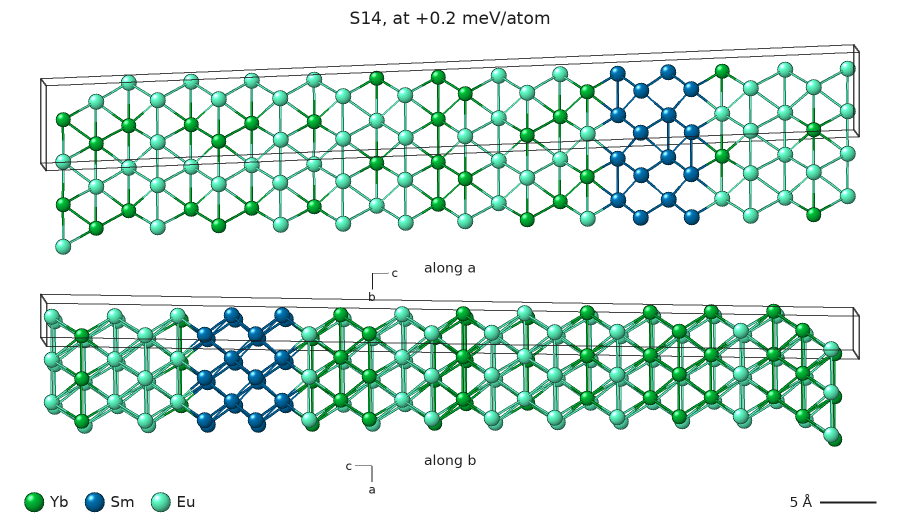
S14, at +0.2 meV/atom, seen along a (above) and along b (below), with its conventional cell outlined.

S15, with 54 atoms in the cell that was calculated:
P1; a 3.851, b 6.668, c 84.672, α 89.3, β 88.7, γ 90.0
Yb 0.723 0.633 0.556
Yb 0.665 0.955 0.668
Yb 0.242 0.474 0.519
Yb 0.913 0.364 0.178
Yb 0.684 0.626 0.632
Yb 0.952 0.378 0.103
Yb 0.990 0.394 0.028
Yb 0.761 0.644 0.482
Yb 0.064 0.422 0.877
Yb 0.165 0.457 0.668
Yb 0.374 0.518 0.254
Yb 0.837 0.669 0.330
Yb 0.971 0.717 0.066
Yb 0.081 0.097 0.840
Yb 0.300 0.156 0.406
Yb 0.528 0.908 0.953
Sm 0.131 0.447 0.737
Sm 0.098 0.435 0.804
Sm 0.614 0.609 0.770
Sm 0.647 0.618 0.703
Sm 0.631 0.947 0.737
Sm 0.598 0.937 0.804
Sm 0.114 0.108 0.770
Sm 0.147 0.119 0.703
Eu 0.471 0.221 0.066
Eu 0.581 0.595 0.840
Eu 0.800 0.655 0.406
Eu 0.355 0.843 0.292
Eu 0.028 0.408 0.953
Eu 0.319 0.495 0.368
Eu 0.546 0.581 0.915
Eu 0.432 0.205 0.141
Eu 0.203 0.464 0.594
Eu 0.893 0.690 0.217
Eu 0.280 0.484 0.444
Eu 0.509 0.234 0.991
Eu 0.742 0.971 0.519
Eu 0.856 0.345 0.292
Eu 0.413 0.864 0.179
Eu 0.184 0.126 0.631
Eu 0.452 0.877 0.103
Eu 0.819 0.995 0.368
Eu 0.490 0.892 0.028
Eu 0.046 0.081 0.915
Eu 0.261 0.146 0.481
Eu 0.564 0.924 0.877
Eu 0.703 0.961 0.594
Eu 0.874 0.018 0.254
Eu 0.393 0.193 0.216
Eu 0.781 0.984 0.443
Eu 0.337 0.169 0.330
Eu 0.009 0.734 0.990
Eu 0.932 0.703 0.141
Eu 0.223 0.135 0.556
Yb has 12 neighbours at 3.69–3.93 Å; Sm has 12 neighbours at 3.60–3.86 Å; Eu has 12 neighbours at 3.76–3.93 Å.
Volume 40.25 Å³/atom. Energy +0.2 meV/atom.

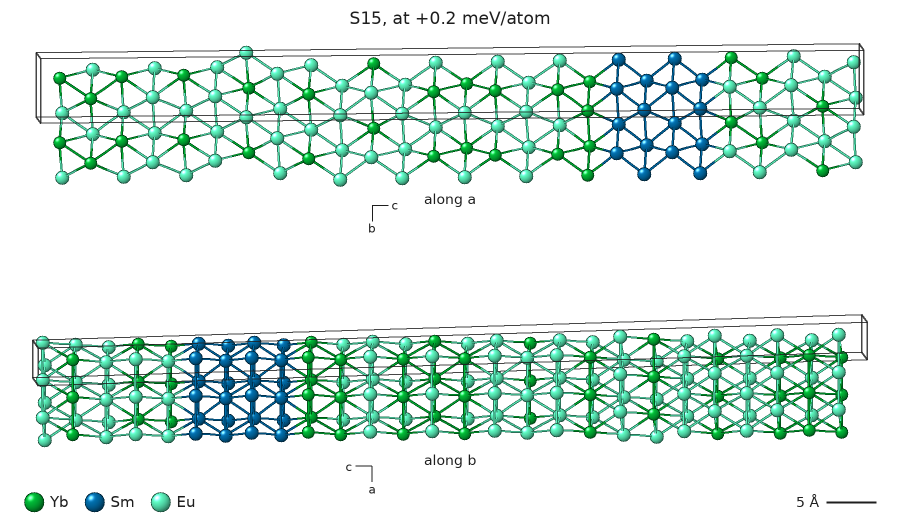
S15, at +0.2 meV/atom, seen along a (above) and along b (below), with its conventional cell outlined.

S16, with 54 atoms in the cell that was calculated:
P1; a 3.853, b 6.665, c 84.680, α 90.8, β 91.3, γ 90.0
Yb 0.423 0.212 0.859
Yb 0.667 0.960 0.331
Yb 0.904 0.370 0.823
Yb 0.687 0.634 0.369
Yb 0.943 0.383 0.896
Yb 0.982 0.397 0.971
Yb 0.756 0.658 0.520
Yb 0.061 0.423 0.122
Yb 0.366 0.526 0.747
Yb 0.830 0.682 0.671
Yb 0.962 0.722 0.933
Yb 0.082 0.098 0.160
Yb 0.293 0.170 0.596
Yb 0.522 0.909 0.046
Yb 0.923 0.708 0.859
Yb 0.220 0.146 0.444
Sm 0.134 0.449 0.262
Sm 0.101 0.436 0.195
Sm 0.617 0.610 0.229
Sm 0.650 0.622 0.296
Sm 0.634 0.950 0.262
Sm 0.600 0.938 0.195
Sm 0.117 0.109 0.229
Sm 0.151 0.120 0.296
Eu 0.462 0.225 0.933
Eu 0.583 0.596 0.159
Eu 0.793 0.669 0.596
Eu 0.348 0.852 0.709
Eu 0.022 0.409 0.046
Eu 0.311 0.509 0.634
Eu 0.543 0.583 0.085
Eu 0.203 0.474 0.406
Eu 0.884 0.697 0.785
Eu 0.720 0.645 0.444
Eu 0.274 0.498 0.558
Eu 0.501 0.237 0.008
Eu 0.739 0.985 0.482
Eu 0.848 0.355 0.710
Eu 0.404 0.870 0.823
Eu 0.187 0.132 0.369
Eu 0.443 0.882 0.896
Eu 0.811 0.009 0.633
Eu 0.482 0.895 0.970
Eu 0.043 0.083 0.084
Eu 0.257 0.157 0.520
Eu 0.561 0.926 0.122
Eu 0.704 0.974 0.407
Eu 0.867 0.026 0.747
Eu 0.385 0.200 0.785
Eu 0.775 0.998 0.558
Eu 0.330 0.182 0.671
Eu 0.002 0.737 0.009
Eu 0.239 0.485 0.482
Eu 0.167 0.463 0.332
Yb has 12 neighbours at 3.72–3.92 Å; Sm has 12 neighbours at 3.60–3.86 Å; Eu has 12 neighbours at 3.76–3.93 Å.
Volume 40.26 Å³/atom. Energy +0.2 meV/atom.

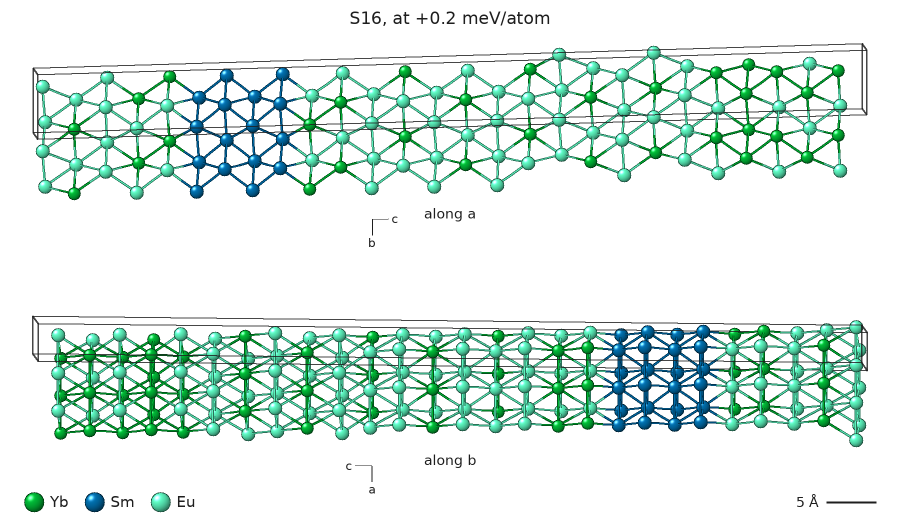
S16, at +0.2 meV/atom, seen along a (above) and along b (below), with its conventional cell outlined.

S17, with 54 atoms in the cell that was calculated:
P1; a 3.851, b 6.666, c 84.665, α 89.2, β 88.7, γ 90.0
Yb 0.945 0.063 0.110
Yb 0.614 0.953 0.770
Yb 0.889 0.706 0.223
Yb 0.653 0.966 0.695
Yb 0.191 0.481 0.621
Yb 0.464 0.236 0.073
Yb 0.369 0.536 0.260
Yb 0.078 0.109 0.846
Yb 0.541 0.265 0.921
Yb 0.172 0.806 0.658
Yb 0.286 0.175 0.432
Yb 0.003 0.753 0.997
Yb 0.729 0.996 0.545
Yb 0.634 0.291 0.733
Yb 0.767 0.007 0.469
Yb 0.907 0.047 0.186
Sm 0.335 0.525 0.329
Sm 0.303 0.513 0.397
Sm 0.819 0.686 0.363
Sm 0.851 0.695 0.296
Sm 0.836 0.025 0.329
Sm 0.803 0.016 0.397
Sm 0.319 0.186 0.363
Sm 0.352 0.199 0.296
Eu 0.672 0.307 0.658
Eu 0.786 0.676 0.432
Eu 0.503 0.252 0.997
Eu 0.059 0.435 0.884
Eu 0.229 0.495 0.545
Eu 0.022 0.093 0.959
Eu 0.748 0.669 0.507
Eu 0.133 0.795 0.733
Eu 0.267 0.505 0.470
Eu 0.407 0.549 0.186
Eu 0.596 0.280 0.808
Eu 0.426 0.220 0.148
Eu 0.984 0.079 0.035
Eu 0.710 0.322 0.583
Eu 0.445 0.561 0.110
Eu 0.560 0.938 0.883
Eu 0.115 0.451 0.770
Eu 0.389 0.206 0.223
Eu 0.153 0.465 0.696
Eu 0.522 0.593 0.960
Eu 0.691 0.979 0.621
Eu 0.248 0.166 0.507
Eu 0.964 0.737 0.073
Eu 0.869 0.036 0.260
Eu 0.578 0.609 0.846
Eu 0.096 0.782 0.807
Eu 0.926 0.723 0.148
Eu 0.484 0.579 0.035
Eu 0.041 0.765 0.921
Eu 0.210 0.823 0.583
Yb has 12 neighbours at 3.74–3.94 Å; Sm has 12 neighbours at 3.60–3.87 Å; Eu has 12 neighbours at 3.74–3.94 Å.
Volume 40.24 Å³/atom. Energy +0.3 meV/atom.

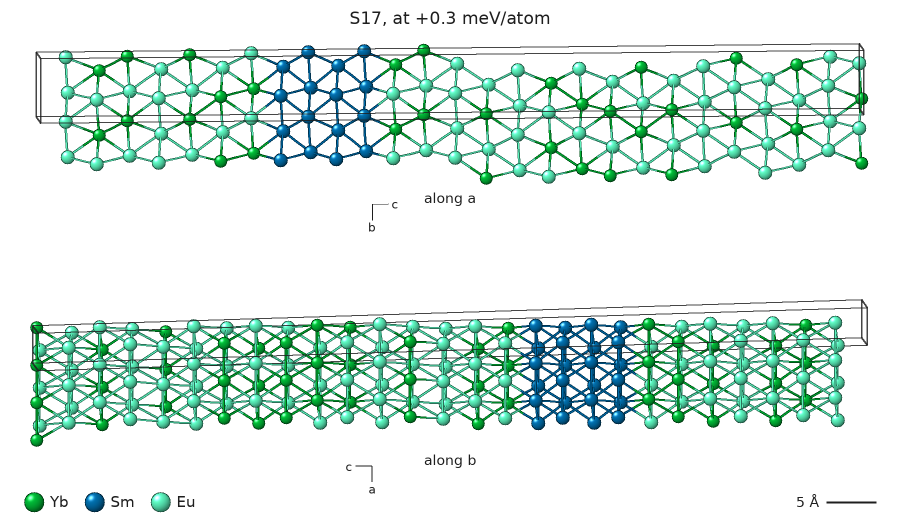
S17, at +0.3 meV/atom, seen along a (above) and along b (below), with its conventional cell outlined.

S18, with 54 atoms in the cell that was calculated:
P1; a 3.852, b 6.666, c 84.662, α 89.2, β 88.7, γ 90.0
Yb 0.494 0.757 0.009
Yb 0.759 0.519 0.482
Yb 0.091 0.624 0.822
Yb 0.319 0.371 0.369
Yb 0.053 0.611 0.897
Yb 0.013 0.598 0.972
Yb 0.240 0.347 0.519
Yb 0.937 0.574 0.122
Yb 0.837 0.540 0.332
Yb 0.630 0.470 0.746
Yb 0.167 0.315 0.671
Yb 0.919 0.900 0.160
Yb 0.703 0.831 0.595
Yb 0.474 0.085 0.047
Yb 0.072 0.286 0.859
Yb 0.780 0.858 0.445
Sm 0.869 0.551 0.263
Sm 0.901 0.563 0.195
Sm 0.385 0.390 0.229
Sm 0.354 0.382 0.296
Sm 0.369 0.052 0.263
Sm 0.401 0.061 0.195
Sm 0.885 0.891 0.229
Sm 0.854 0.879 0.296
Eu 0.532 0.769 0.934
Eu 0.419 0.403 0.159
Eu 0.203 0.332 0.595
Eu 0.649 0.144 0.708
Eu 0.974 0.587 0.046
Eu 0.686 0.489 0.633
Eu 0.456 0.413 0.085
Eu 0.572 0.783 0.859
Eu 0.799 0.530 0.407
Eu 0.111 0.299 0.784
Eu 0.280 0.360 0.445
Eu 0.720 0.505 0.557
Eu 0.259 0.018 0.482
Eu 0.149 0.641 0.709
Eu 0.591 0.126 0.822
Eu 0.819 0.870 0.369
Eu 0.553 0.112 0.896
Eu 0.186 0.989 0.633
Eu 0.514 0.096 0.972
Eu 0.956 0.913 0.084
Eu 0.739 0.846 0.519
Eu 0.437 0.072 0.122
Eu 0.299 0.031 0.407
Eu 0.337 0.041 0.332
Eu 0.130 0.970 0.746
Eu 0.611 0.796 0.785
Eu 0.220 0.005 0.557
Eu 0.667 0.815 0.671
Eu 0.994 0.257 0.010
Eu 0.033 0.272 0.934
Yb has 12 neighbours at 3.73–3.93 Å; Sm has 12 neighbours at 3.60–3.87 Å; Eu has 12 neighbours at 3.74–3.93 Å.
Volume 40.24 Å³/atom. Energy +0.3 meV/atom.

S19, with 54 atoms in the cell that was calculated:
Cm; a 146.428, b 3.860, c 7.722, α 90.0, β 91.5, γ 90.0
Yb 2a 0.323 0.000 0.691
Yb 2a 0.227 0.500 0.894
Yb 2a 0.170 0.000 0.120
Yb 2a 0.208 0.000 0.639
Yb 2a 0.380 0.500 0.470
Yb 2a 0.151 0.500 0.358
Yb 2a 0.417 0.500 0.487
Yb 2a 0.455 0.500 0.508
Yb 2a 0.133 0.000 0.597
Yb 2a 0.342 0.500 0.456
Yb 2a 0.304 0.500 0.437
Yb 2a 0.436 0.000 0.255
Yb 2a 0.052 0.500 0.808
Yb 2a 0.266 0.500 0.916
Yb 2a 0.494 0.500 0.029
Yb 2a 0.399 0.000 0.236
Sm 2a 0.100 0.000 0.582
Sm 2a 0.069 0.000 0.571
Sm 2a 0.085 0.500 0.323
Sm 2a 0.116 0.500 0.345
Sm 2a 0.100 0.000 0.083
Sm 2a 0.069 0.000 0.063
Sm 2a 0.085 0.500 0.827
Sm 2a 0.116 0.500 0.835
Eu 2a 0.436 0.000 0.746
Eu 2a 0.052 0.500 0.309
Eu 2a 0.266 0.500 0.415
Eu 2a 0.323 0.000 0.199
Eu 2a 0.494 0.500 0.529
Eu 2a 0.285 0.000 0.676
Eu 2a 0.013 0.500 0.287
Eu 2a 0.399 0.000 0.728
Eu 2a 0.170 0.000 0.615
Eu 2a 0.361 0.000 0.216
Eu 2a 0.189 0.500 0.377
Eu 2a 0.246 0.000 0.660
Eu 2a 0.474 0.000 0.770
Eu 2a 0.208 0.000 0.135
Eu 2a 0.380 0.500 0.975
Eu 2a 0.151 0.500 0.859
Eu 2a 0.417 0.500 0.995
Eu 2a 0.285 0.000 0.176
Eu 2a 0.455 0.500 0.012
Eu 2a 0.013 0.500 0.791
Eu 2a 0.033 0.000 0.047
Eu 2a 0.133 0.000 0.101
Eu 2a 0.342 0.500 0.952
Eu 2a 0.361 0.000 0.710
Eu 2a 0.246 0.000 0.153
Eu 2a 0.304 0.500 0.933
Eu 2a 0.474 0.000 0.270
Eu 2a 0.227 0.500 0.399
Eu 2a 0.033 0.000 0.551
Eu 2a 0.189 0.500 0.878
Yb has 12 neighbours at 3.70–3.94 Å; Sm has 12 neighbours at 3.53–3.94 Å; Eu has 12 neighbours at 3.72–3.98 Å.
Volume 40.40 Å³/atom. Energy +0.3 meV/atom.

S20, with 54 atoms in the cell that was calculated:
P1; a 3.853, b 6.667, c 84.675, α 89.2, β 88.7, γ 90.0
Yb 0.144 0.646 0.709
Yb 0.335 0.040 0.332
Yb 0.606 0.802 0.783
Yb 0.759 0.516 0.483
Yb 0.317 0.366 0.370
Yb 0.053 0.615 0.897
Yb 0.016 0.602 0.972
Yb 0.240 0.345 0.519
Yb 0.939 0.576 0.123
Yb 0.624 0.476 0.745
Yb 0.164 0.320 0.671
Yb 0.035 0.277 0.934
Yb 0.920 0.901 0.160
Yb 0.702 0.832 0.595
Yb 0.479 0.089 0.047
Yb 0.779 0.855 0.445
Sm 0.868 0.551 0.263
Sm 0.902 0.563 0.196
Sm 0.385 0.389 0.229
Sm 0.352 0.378 0.296
Sm 0.368 0.050 0.263
Sm 0.402 0.061 0.196
Sm 0.885 0.890 0.229
Sm 0.852 0.879 0.297
Eu 0.534 0.774 0.934
Eu 0.420 0.403 0.160
Eu 0.201 0.333 0.595
Eu 0.644 0.150 0.708
Eu 0.979 0.589 0.047
Eu 0.683 0.493 0.633
Eu 0.459 0.416 0.085
Eu 0.570 0.788 0.859
Eu 0.798 0.528 0.407
Eu 0.107 0.304 0.783
Eu 0.279 0.358 0.445
Eu 0.720 0.505 0.557
Eu 0.499 0.762 0.009
Eu 0.259 0.016 0.482
Eu 0.589 0.129 0.821
Eu 0.817 0.869 0.369
Eu 0.553 0.117 0.897
Eu 0.183 0.992 0.633
Eu 0.516 0.104 0.971
Eu 0.959 0.916 0.085
Eu 0.739 0.845 0.520
Eu 0.439 0.074 0.123
Eu 0.298 0.028 0.408
Eu 0.124 0.973 0.746
Eu 0.220 0.005 0.558
Eu 0.663 0.818 0.671
Eu 0.998 0.262 0.010
Eu 0.089 0.630 0.821
Eu 0.835 0.538 0.332
Eu 0.070 0.289 0.859
Yb has 12 neighbours at 3.72–3.93 Å; Sm has 12 neighbours at 3.60–3.86 Å; Eu has 12 neighbours at 3.76–3.96 Å.
Volume 40.27 Å³/atom. Energy +0.3 meV/atom.

S21, with 54 atoms in the cell that was calculated:
P1; a 3.853, b 6.665, c 84.678, α 89.2, β 88.7, γ 90.0
Yb 0.416 0.868 0.178
Yb 0.662 0.959 0.668
Yb 0.242 0.485 0.518
Yb 0.916 0.370 0.178
Yb 0.682 0.634 0.631
Yb 0.987 0.396 0.029
Yb 0.761 0.656 0.481
Yb 0.060 0.419 0.877
Yb 0.379 0.524 0.254
Yb 0.840 0.679 0.329
Yb 0.969 0.722 0.066
Yb 0.078 0.093 0.840
Yb 0.300 0.168 0.405
Yb 0.523 0.906 0.953
Yb 0.933 0.709 0.142
Yb 0.222 0.147 0.555
Sm 0.127 0.446 0.737
Sm 0.095 0.433 0.804
Sm 0.611 0.606 0.771
Sm 0.644 0.620 0.704
Sm 0.628 0.946 0.737
Sm 0.595 0.934 0.805
Sm 0.111 0.106 0.771
Sm 0.144 0.118 0.703
Eu 0.469 0.224 0.066
Eu 0.578 0.591 0.840
Eu 0.800 0.667 0.405
Eu 0.360 0.850 0.292
Eu 0.023 0.406 0.953
Eu 0.320 0.508 0.367
Eu 0.541 0.579 0.915
Eu 0.433 0.209 0.142
Eu 0.202 0.474 0.593
Eu 0.898 0.696 0.216
Eu 0.723 0.644 0.555
Eu 0.281 0.497 0.443
Eu 0.504 0.235 0.991
Eu 0.741 0.986 0.518
Eu 0.860 0.353 0.291
Eu 0.182 0.132 0.631
Eu 0.450 0.881 0.104
Eu 0.820 0.008 0.367
Eu 0.486 0.894 0.029
Eu 0.041 0.079 0.915
Eu 0.260 0.157 0.481
Eu 0.560 0.921 0.877
Eu 0.703 0.974 0.593
Eu 0.879 0.023 0.254
Eu 0.398 0.197 0.216
Eu 0.781 0.996 0.443
Eu 0.340 0.180 0.329
Eu 0.005 0.736 0.991
Eu 0.950 0.384 0.104
Eu 0.162 0.461 0.668
Yb has 12 neighbours at 3.72–3.93 Å; Sm has 12 neighbours at 3.60–3.86 Å; Eu has 12 neighbours at 3.76–3.93 Å.
Volume 40.26 Å³/atom. Energy +0.3 meV/atom.

S22, with 54 atoms in the cell that was calculated:
P1; a 3.853, b 6.667, c 84.682, α 90.8, β 91.3, γ 90.0
Yb 0.209 0.409 0.432
Yb 0.573 0.861 0.148
Yb 0.554 0.518 0.110
Yb 0.849 0.613 0.695
Yb 0.811 0.601 0.620
Yb 0.037 0.345 0.074
Yb 0.625 0.549 0.261
Yb 0.423 0.472 0.846
Yb 0.961 0.318 0.922
Yb 0.830 0.276 0.658
Yb 0.710 0.912 0.433
Yb 0.500 0.830 0.998
Yb 0.271 0.090 0.545
Yb 0.868 0.287 0.732
Yb 0.229 0.082 0.469
Yb 0.090 0.034 0.185
Sm 0.658 0.561 0.330
Sm 0.691 0.572 0.397
Sm 0.174 0.400 0.364
Sm 0.142 0.391 0.296
Sm 0.158 0.062 0.330
Sm 0.191 0.071 0.397
Sm 0.674 0.900 0.364
Sm 0.642 0.889 0.297
Eu 0.330 0.772 0.658
Eu 0.000 0.331 0.998
Eu 0.442 0.147 0.885
Eu 0.771 0.591 0.545
Eu 0.480 0.490 0.960
Eu 0.250 0.418 0.507
Eu 0.368 0.785 0.732
Eu 0.729 0.582 0.469
Eu 0.590 0.535 0.185
Eu 0.905 0.301 0.809
Eu 0.072 0.362 0.148
Eu 0.519 0.503 0.036
Eu 0.291 0.762 0.583
Eu 0.055 0.017 0.111
Eu 0.942 0.644 0.884
Eu 0.386 0.127 0.770
Eu 0.606 0.876 0.223
Eu 0.349 0.116 0.695
Eu 0.980 0.990 0.960
Eu 0.311 0.103 0.621
Eu 0.750 0.921 0.507
Eu 0.536 0.845 0.073
Eu 0.125 0.048 0.261
Eu 0.924 0.973 0.846
Eu 0.405 0.799 0.808
Eu 0.018 0.004 0.035
Eu 0.461 0.818 0.922
Eu 0.791 0.262 0.582
Eu 0.886 0.626 0.770
Eu 0.106 0.376 0.223
Yb has 12 neighbours at 3.70–3.93 Å; Sm has 12 neighbours at 3.60–3.87 Å; Eu has 12 neighbours at 3.76–3.96 Å.
Volume 40.26 Å³/atom. Energy +0.3 meV/atom.

S23, with 54 atoms in the cell that was calculated:
P1; a 3.853, b 6.667, c 84.682, α 90.8, β 91.3, γ 90.0
Yb 0.335 0.044 0.668
Yb 0.760 0.515 0.517
Yb 0.098 0.627 0.177
Yb 0.317 0.369 0.632
Yb 0.057 0.615 0.103
Yb 0.013 0.604 0.028
Yb 0.242 0.344 0.480
Yb 0.935 0.580 0.877
Yb 0.834 0.541 0.668
Yb 0.639 0.472 0.253
Yb 0.173 0.317 0.329
Yb 0.035 0.278 0.066
Yb 0.917 0.905 0.840
Yb 0.706 0.830 0.405
Yb 0.472 0.092 0.953
Yb 0.079 0.289 0.140
Sm 0.868 0.555 0.737
Sm 0.900 0.567 0.804
Sm 0.384 0.394 0.771
Sm 0.351 0.382 0.703
Sm 0.368 0.054 0.737
Sm 0.400 0.065 0.804
Sm 0.884 0.894 0.771
Sm 0.852 0.882 0.703
Eu 0.535 0.775 0.066
Eu 0.417 0.407 0.840
Eu 0.206 0.331 0.405
Eu 0.656 0.146 0.291
Eu 0.972 0.592 0.953
Eu 0.690 0.489 0.366
Eu 0.454 0.419 0.915
Eu 0.579 0.786 0.140
Eu 0.799 0.528 0.594
Eu 0.120 0.301 0.216
Eu 0.279 0.356 0.555
Eu 0.723 0.504 0.443
Eu 0.492 0.764 0.991
Eu 0.260 0.017 0.518
Eu 0.155 0.643 0.291
Eu 0.599 0.129 0.177
Eu 0.817 0.869 0.632
Eu 0.557 0.118 0.103
Eu 0.191 0.989 0.367
Eu 0.513 0.106 0.029
Eu 0.953 0.919 0.915
Eu 0.741 0.843 0.480
Eu 0.434 0.077 0.877
Eu 0.299 0.029 0.594
Eu 0.139 0.972 0.253
Eu 0.619 0.799 0.215
Eu 0.223 0.004 0.442
Eu 0.673 0.817 0.329
Eu 0.992 0.264 0.990
Eu 0.779 0.854 0.555
Yb has 12 neighbours at 3.70–3.93 Å; Sm has 12 neighbours at 3.60–3.86 Å; Eu has 12 neighbours at 3.76–3.96 Å.
Volume 40.27 Å³/atom. Energy +0.3 meV/atom.

S24, with 54 atoms in the cell that was calculated:
P1; a 3.854, b 6.666, c 84.689, α 90.8, β 91.3, γ 90.0
Yb 0.410 0.407 0.840
Yb 0.426 0.081 0.876
Yb 0.330 0.043 0.669
Yb 0.756 0.517 0.518
Yb 0.082 0.631 0.178
Yb 0.311 0.369 0.631
Yb 0.000 0.608 0.027
Yb 0.238 0.346 0.481
Yb 0.926 0.581 0.876
Yb 0.624 0.473 0.254
Yb 0.162 0.319 0.330
Yb 0.910 0.907 0.840
Yb 0.700 0.832 0.406
Yb 0.462 0.095 0.951
Yb 0.062 0.293 0.141
Yb 0.774 0.857 0.556
Sm 0.863 0.554 0.738
Sm 0.894 0.566 0.805
Sm 0.378 0.393 0.771
Sm 0.347 0.381 0.704
Sm 0.363 0.053 0.738
Sm 0.394 0.066 0.805
Sm 0.878 0.894 0.771
Sm 0.847 0.883 0.704
Eu 0.520 0.780 0.064
Eu 0.200 0.333 0.406
Eu 0.643 0.147 0.292
Eu 0.961 0.595 0.951
Eu 0.681 0.491 0.367
Eu 0.443 0.422 0.913
Eu 0.562 0.792 0.141
Eu 0.793 0.529 0.594
Eu 0.104 0.303 0.216
Eu 0.274 0.359 0.556
Eu 0.719 0.504 0.444
Eu 0.481 0.768 0.989
Eu 0.256 0.017 0.519
Eu 0.143 0.644 0.292
Eu 0.582 0.133 0.178
Eu 0.812 0.871 0.631
Eu 0.541 0.121 0.103
Eu 0.181 0.991 0.368
Eu 0.501 0.109 0.027
Eu 0.943 0.923 0.913
Eu 0.738 0.845 0.481
Eu 0.293 0.029 0.593
Eu 0.124 0.973 0.254
Eu 0.603 0.801 0.216
Eu 0.219 0.005 0.443
Eu 0.662 0.818 0.330
Eu 0.982 0.268 0.989
Eu 0.041 0.620 0.103
Eu 0.829 0.540 0.668
Eu 0.021 0.281 0.065
Yb has 12 neighbours at 3.70–3.93 Å; Sm has 12 neighbours at 3.60–3.86 Å; Eu has 12 neighbours at 3.76–3.97 Å.
Volume 40.27 Å³/atom. Energy +0.3 meV/atom.

S25, with 54 atoms in the cell that was calculated:
P1; a 3.853, b 6.665, c 84.684, α 89.2, β 88.7, γ 90.0
Yb 0.589 0.763 0.840
Yb 0.673 0.126 0.669
Yb 0.244 0.652 0.518
Yb 0.918 0.537 0.178
Yb 0.689 0.800 0.631
Yb 0.954 0.549 0.103
Yb 0.989 0.561 0.029
Yb 0.765 0.824 0.481
Yb 0.381 0.694 0.254
Yb 0.846 0.848 0.330
Yb 0.971 0.887 0.066
Yb 0.089 0.263 0.840
Yb 0.305 0.337 0.405
Yb 0.528 0.075 0.953
Yb 0.937 0.875 0.141
Yb 0.224 0.313 0.556
Sm 0.141 0.615 0.738
Sm 0.108 0.603 0.805
Sm 0.625 0.776 0.771
Sm 0.657 0.788 0.704
Sm 0.641 0.116 0.738
Sm 0.608 0.103 0.805
Sm 0.125 0.276 0.771
Sm 0.157 0.286 0.704
Eu 0.471 0.390 0.066
Eu 0.805 0.836 0.405
Eu 0.364 0.019 0.292
Eu 0.028 0.574 0.953
Eu 0.327 0.677 0.367
Eu 0.548 0.749 0.915
Eu 0.437 0.378 0.141
Eu 0.206 0.640 0.594
Eu 0.899 0.864 0.216
Eu 0.724 0.810 0.556
Eu 0.286 0.664 0.444
Eu 0.508 0.400 0.991
Eu 0.744 0.153 0.519
Eu 0.864 0.522 0.291
Eu 0.418 0.035 0.178
Eu 0.189 0.298 0.631
Eu 0.454 0.046 0.103
Eu 0.826 0.177 0.368
Eu 0.489 0.059 0.029
Eu 0.048 0.248 0.916
Eu 0.266 0.324 0.481
Eu 0.569 0.090 0.877
Eu 0.707 0.140 0.593
Eu 0.881 0.194 0.254
Eu 0.399 0.366 0.215
Eu 0.786 0.164 0.443
Eu 0.346 0.348 0.330
Eu 0.009 0.901 0.991
Eu 0.069 0.590 0.877
Eu 0.173 0.628 0.668
Yb has 12 neighbours at 3.70–3.93 Å; Sm has 12 neighbours at 3.60–3.86 Å; Eu has 12 neighbours at 3.76–3.95 Å.
Volume 40.26 Å³/atom. Energy +0.3 meV/atom.
